# The vibrations of Fr3Pd5

Fr3Pd5 is treated as an alloy, with no charges. These are the harmonic vibrations of its low states, in the open learned potential PET-MAD (pet-mad-s v1.6.0), an open potential that learned r²SCAN.

## S1, at 0.0 meV/atom

Harmonic phonons, in a supercell of 32 atoms: the mean frequency is 2.93 THz and the highest 6.83 THz.
At Γ, in THz: 0.00 0.00 0.00 0.64 0.66 0.71 0.83 0.99 1.01 1.06 1.12 1.18 1.22 1.28 1.37 1.55 1.61 1.72 1.80 2.00 2.02 2.15 2.23 2.27 2.43 2.47 2.68 2.74 2.86 2.89 2.91 3.25 3.77 3.97 3.99 3.99 4.00 4.82 4.87 5.05 5.15 5.99 6.11 6.32 6.33 6.40 6.48 6.77
At the few wave vectors tested for instability, no mode lies below 0.3i THz.
The zero-point energy is 18.2 meV/atom. The vibrational free energy is -74.1 meV/atom at 300 K and -480.5 at 900 K, with entropies of 5.94 and 9.20 k per atom.

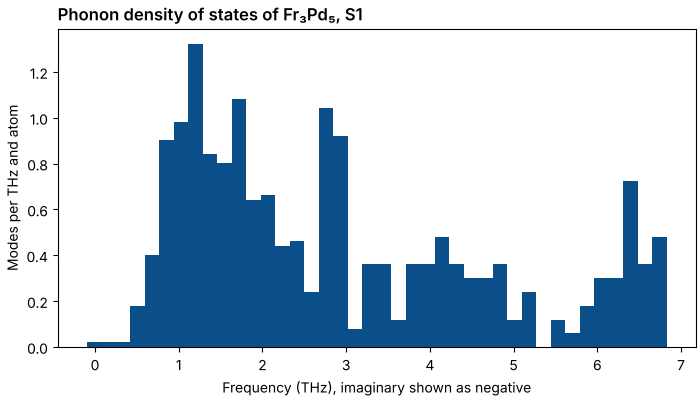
The harmonic phonon density of states of S1, from a supercell of 32 atoms in the learned potential. The mean frequency is 2.93 THz and the highest 6.83 THz.
